# Inelastic neutron scattering: Ce3Sc5Al8O24, polymorph F1

The nominal charges in Ce3Sc5Al8O24 are Ce +3, Sc +3, Al +3 and O -2.

The phonons here are calculated in the learned interatomic potential that was used for the structure search.

A neutron that creates a phonon loses that phonon's energy, so the scattering at each momentum transfer Q maps the spectrum. For one mode of angular frequency ω and eigenvector e, the strength is |Σ b·exp(−Q·U·Q/2)·(Q·e)/√m|²·(n + 1)·ħ/(2ω). Σ runs over the primitive cell's N atoms, b is the natural element's coherent scattering length in pymatgen's table, U the atom's mean square displacement, m its mass and n the mode's occupation. The dynamical matrix is taken at Q with the atoms' positions in its phases, so e already holds the phase factor through which the atoms interfere. S(Q, E) is the sum of the strengths in an energy bin, averaged over the directions of Q, and divided by N and by the bin's width. Modes under 0.1 THz are left out.

Polymorph F1's values are those of ordering S1 (P1, 40 atoms) alone. It stands for 100% of the weight at 300 K, which is its own and that of any other orderings that weren't calculated and are assigned to it. It is periodic, so disorder among the sites isn't included.

## Polymorph F1

The phonons are the learned potential's, from a supercell of 3440 atoms. In each of 40 shells of Q, 0.25 1/Å thick, 100 vectors were drawn at random. The table gives S(Q, E) in thousandths of fm² per meV and atom, averaged over ranges of Q in 1/Å. Empty rows are skipped. Below the optical modes the scattering comes from few of the vectors, and is the least sure. Warming fills the low modes, but its thermal factor also weakens every one-phonon line, so the warm spectrum can lie under the cold one at high energies.

| Energy (meV) | 20 K, Q 0 to 2 | 20 K, Q 2 to 4 | 20 K, Q 4 to 6 | 20 K, Q 6 to 8 | 20 K, Q 8 to 10 | 300 K, Q 2 to 10 |
| --- | --- | --- | --- | --- | --- | --- |
| 0.0 to 2.6 | 0.1 | 4.7 | 0.3 | 1.5 | 2.6 | 20.3 |
| 2.6 to 5.2 | 0.2 | 3.3 | 3.7 | 7.4 | 10.1 | 33.8 |
| 5.2 to 7.9 | 0.3 | 6.5 | 16.6 | 19.5 | 30.6 | 67.0 |
| 7.9 to 10.5 | 1.1 | 12.2 | 32.6 | 52.8 | 83.9 | 119.8 |
| 10.5 to 13.1 | 1.7 | 17.8 | 48.0 | 86.6 | 132.9 | 154.6 |
| 13.1 to 15.7 | 1.8 | 19.2 | 47.3 | 89.2 | 136.2 | 136.6 |
| 15.7 to 18.3 | 1.8 | 17.8 | 43.6 | 82.1 | 134.6 | 115.2 |
| 18.3 to 20.9 | 1.9 | 19.3 | 50.2 | 97.8 | 144.0 | 118.7 |
| 20.9 to 23.6 | 1.8 | 19.5 | 50.6 | 95.6 | 146.9 | 111.1 |
| 23.6 to 26.2 | 1.4 | 13.6 | 35.6 | 68.4 | 100.7 | 73.8 |
| 26.2 to 28.8 | 1.2 | 14.2 | 36.6 | 70.6 | 103.9 | 71.5 |
| 28.8 to 31.4 | 1.2 | 15.9 | 40.8 | 74.7 | 116.4 | 75.5 |
| 31.4 to 34.0 | 1.4 | 14.8 | 38.1 | 71.0 | 107.6 | 67.5 |
| 34.0 to 36.6 | 1.7 | 16.3 | 43.0 | 78.6 | 119.0 | 72.2 |
| 36.6 to 39.3 | 2.1 | 16.5 | 44.3 | 83.6 | 119.9 | 72.3 |
| 39.3 to 41.9 | 2.1 | 14.2 | 40.9 | 73.0 | 105.2 | 62.0 |
| 41.9 to 44.5 | 2.2 | 15.2 | 41.5 | 74.8 | 113.6 | 63.6 |
| 44.5 to 47.1 | 2.1 | 13.0 | 34.9 | 66.0 | 98.3 | 54.1 |
| 47.1 to 49.7 | 1.4 | 8.5 | 23.8 | 43.9 | 66.7 | 36.0 |
| 49.7 to 52.3 | 1.4 | 9.1 | 23.5 | 40.8 | 63.8 | 34.1 |
| 52.3 to 55.0 | 1.4 | 9.2 | 26.2 | 45.8 | 65.5 | 36.1 |
| 55.0 to 57.6 | 1.5 | 7.7 | 19.9 | 36.9 | 54.0 | 28.7 |
| 57.6 to 60.2 | 1.2 | 6.9 | 19.0 | 33.4 | 50.0 | 26.0 |
| 60.2 to 62.8 | 0.9 | 4.9 | 12.6 | 23.7 | 37.2 | 18.3 |
| 62.8 to 65.4 | 0.8 | 5.0 | 11.6 | 21.2 | 32.4 | 16.3 |
| 65.4 to 68.0 | 0.8 | 3.4 | 8.9 | 15.5 | 24.5 | 12.0 |
| 68.0 to 70.7 | 0.6 | 2.8 | 8.1 | 14.8 | 21.8 | 10.8 |
| 70.7 to 73.3 | 0.5 | 2.5 | 6.6 | 12.0 | 18.1 | 8.8 |
| 73.3 to 75.9 | 0.5 | 2.9 | 7.6 | 12.9 | 20.0 | 9.8 |
| 75.9 to 78.5 | 0.4 | 1.8 | 4.9 | 8.4 | 12.7 | 6.1 |
| 78.5 to 81.1 | 0.2 | 1.2 | 3.0 | 5.2 | 8.3 | 3.9 |
| 81.1 to 83.8 | 0.0 | 0.0 | 0.1 | 0.0 | 0.0 | 0.0 |
| 86.4 to 89.0 | 0.2 | 1.3 | 3.6 | 6.3 | 9.7 | 4.8 |
| 89.0 to 91.6 | 0.5 | 3.6 | 8.6 | 15.5 | 25.3 | 12.0 |
| 91.6 to 94.2 | 0.5 | 3.5 | 8.7 | 15.7 | 25.0 | 11.9 |
| 94.2 to 96.8 | 0.6 | 4.1 | 9.7 | 18.0 | 28.4 | 13.3 |
| 96.8 to 99.5 | 0.6 | 3.5 | 8.7 | 16.0 | 23.8 | 11.5 |
| 99.5 to 102.1 | 0.8 | 3.6 | 8.8 | 15.9 | 25.8 | 11.9 |
| 102.1 to 104.7 | 0.6 | 2.7 | 6.6 | 12.0 | 19.2 | 8.8 |
| 104.7 to 107.3 | 0.2 | 0.9 | 2.3 | 4.1 | 6.2 | 3.0 |
| 107.3 to 109.9 | 0.2 | 1.2 | 2.9 | 5.8 | 8.0 | 3.8 |
| 109.9 to 112.5 | 0.3 | 1.6 | 3.9 | 7.4 | 11.6 | 5.1 |
| 112.5 to 115.2 | 0.0 | 0.1 | 0.2 | 0.2 | 0.6 | 0.2 |

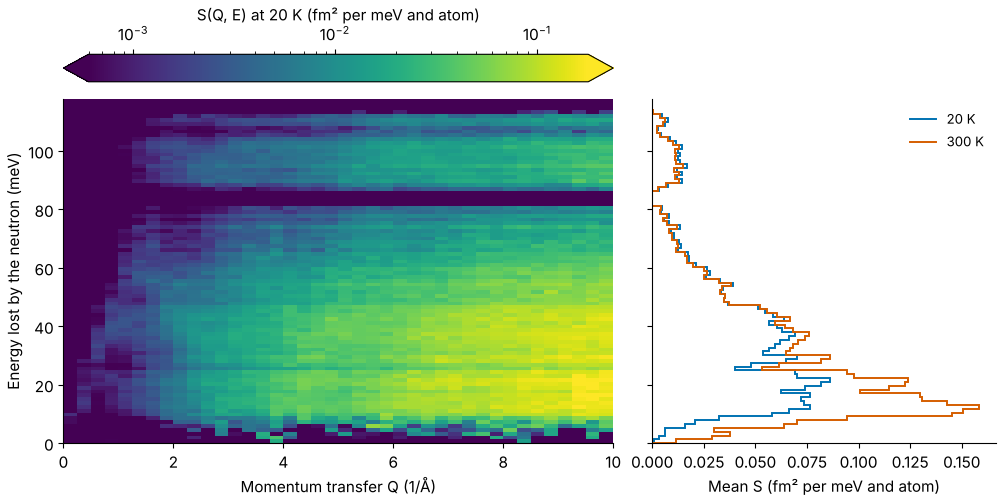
The coherent one-phonon scattering by a powder of F1 at 20 K (left, on a logarithmic scale), and its mean over Q from 2 to 10 1/Å at two temperatures (right). The speckle comes from sampling 100 vectors in each shell of Q.

These are the peaks of the mean spectrum at 20 K. A peak is a bin, 1.31 meV wide, that stands over three combined standard errors above the dip between it and any higher one. The search starts after the first bin that lies wholly above 0.1 THz, and at most the ten highest are listed.

| Energy (meV) | THz | S (fm² per meV and atom) | Standard error of S over ten batches of directions |
| --- | --- | --- | --- |
| 12.4 | 3.01 | 0.0766 | ±0.0014 |
| 21.6 | 5.22 | 0.0862 | ±0.0019 |
| 29.4 | 7.12 | 0.0701 | ±0.0014 |
| 37.3 | 9.02 | 0.0692 | ±0.0017 |
| 42.5 | 10.28 | 0.0640 | ±0.0008 |
| 54.3 | 13.13 | 0.0389 | ±0.0008 |
| 89.6 | 21.68 | 0.0143 | ±0.0004 |
| 92.3 | 22.31 | 0.0146 | ±0.0003 |
| 94.9 | 22.94 | 0.0168 | ±0.0003 |
| 101.4 | 24.52 | 0.0146 | ±0.0003 |

## Limits

The bars cover the sampling alone. Incoherent scattering, absorption, scattering by several phonons and the modes' widths are left out, as is which Q and E an instrument can reach. No separate long-range electric term is added to the phonons, so the splitting of longitudinal from transverse optical modes is missing at Γ and rough near it. The potential has no spins, and magnetic scattering is left out.
